# Thermoelectric transport: Ba4SnW3O14, polymorph S5

The bands are VASP's, in r²SCAN, with a Hubbard U where the polymorph has one.

The nominal charges in Ba4SnW3O14 are Ba +2, Sn +2, W +6 and O -2.

## Thermoelectric transport in Ba4SnW3O14 (S5)

The values are those of state S5, which stands for the polymorph. The bands, and any rates of scattering, are those of the calculation of the carriers.

### From the bands alone

The Seebeck coefficient S is the mean entropy that a carrier takes with it, over its charge. It depends on how the time between collisions changes with energy, and not on its size, so with few carriers, all of one kind, the bands nearly settle it. Rigid bands are filled to each doping. Two simple models show how much it hangs on the scattering: one time for all carriers, and a rate in proportion to the density of states, as sound waves give. σ/τ is the conductivity for each second of that one time. A mean S is tr(σS)/tr σ, in which each direction counts by its conductivity, so off-diagonal terms can put it outside the three entries shown. The second model's rate can turn the sign of S, which is that model's doing and no prediction. Where heat excites about as many carriers as the doping gives, electrons and holes cancel in S, which then hangs on the gap and on the ratio of their times.

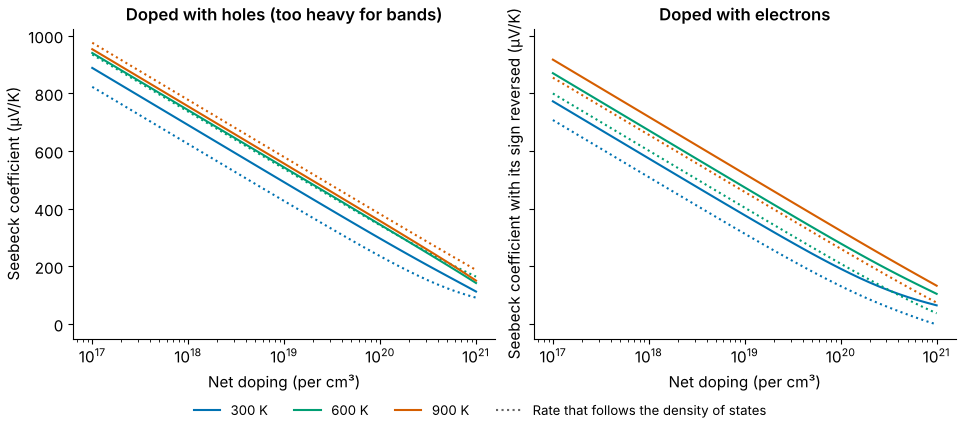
The Seebeck coefficient of Ba4SnW3O14 (S5) from its bands alone, for grains side by side. Solid lines give every carrier the same time between collisions, and dotted ones a rate of scattering in proportion to the density of states. Where the carriers are too heavy for bands, the values are only formal.

With holes, which are too heavy for band transport, so that these are formal values, BoltzTraP2's sums give the following, with S in μV/K:

| T (K) | Net doping per cm³ | Fermi level into the band (eV) | S xx | S yy | S zz | Mean S | Mean S in the second model | σ/τ (S/(m s)) |
| --- | --- | --- | --- | --- | --- | --- | --- | --- |
| 300 | 10¹⁷ | −0.206 | +902 | +897 | +885 | +888 | +823 | 7.33×10¹⁴ |
| 300 | 3×10¹⁷ | −0.178 | +807 | +803 | +791 | +794 | +728 | 2.20×10¹⁵ |
| 300 | 10¹⁸ | −0.146 | +703 | +699 | +687 | +690 | +624 | 7.33×10¹⁵ |
| 300 | 3×10¹⁸ | −0.118 | +609 | +604 | +592 | +595 | +530 | 2.20×10¹⁶ |
| 300 | 10¹⁹ | −0.087 | +505 | +501 | +489 | +492 | +427 | 7.31×10¹⁶ |
| 300 | 3×10¹⁹ | −0.058 | +411 | +407 | +395 | +398 | +334 | 2.18×10¹⁷ |
| 300 | 10²⁰ | −0.025 | +309 | +305 | +293 | +296 | +235 | 7.13×10¹⁷ |
| 300 | 3×10²⁰ | +0.008 | +219 | +216 | +204 | +207 | +155 | 2.03×10¹⁸ |
| 300 | 10²¹ | +0.054 | +123 | +120 | +109 | +113 | +91 | 5.84×10¹⁸ |
| 600 | 10¹⁷ | −0.470 | +954 | +947 | +936 | +940 | +935 | 5.09×10¹⁴ |
| 600 | 3×10¹⁷ | −0.413 | +859 | +853 | +841 | +846 | +840 | 1.53×10¹⁵ |
| 600 | 10¹⁸ | −0.351 | +756 | +749 | +738 | +742 | +737 | 5.09×10¹⁵ |
| 600 | 3×10¹⁸ | −0.294 | +661 | +654 | +643 | +647 | +642 | 1.53×10¹⁶ |
| 600 | 10¹⁹ | −0.232 | +557 | +550 | +539 | +543 | +538 | 5.09×10¹⁶ |
| 600 | 3×10¹⁹ | −0.175 | +462 | +456 | +445 | +449 | +444 | 1.52×10¹⁷ |
| 600 | 10²⁰ | −0.111 | +359 | +352 | +341 | +345 | +343 | 5.01×10¹⁷ |
| 600 | 3×10²⁰ | −0.050 | +263 | +256 | +245 | +249 | +253 | 1.46×10¹⁸ |
| 600 | 10²¹ | +0.026 | +157 | +149 | +138 | +142 | +164 | 4.35×10¹⁸ |
| 900 | 10¹⁷ | −0.745 | +967 | +959 | +949 | +953 | +976 | 3.95×10¹⁴ |
| 900 | 3×10¹⁷ | −0.660 | +872 | +865 | +854 | +859 | +881 | 1.19×10¹⁵ |
| 900 | 10¹⁸ | −0.566 | +768 | +761 | +751 | +755 | +777 | 3.95×10¹⁵ |
| 900 | 3×10¹⁸ | −0.481 | +674 | +666 | +656 | +660 | +683 | 1.19×10¹⁶ |
| 900 | 10¹⁹ | −0.388 | +570 | +562 | +552 | +556 | +579 | 3.95×10¹⁶ |
| 900 | 3×10¹⁹ | −0.302 | +475 | +468 | +457 | +462 | +485 | 1.18×10¹⁷ |
| 900 | 10²⁰ | −0.207 | +371 | +363 | +353 | +357 | +381 | 3.90×10¹⁷ |
| 900 | 3×10²⁰ | −0.118 | +275 | +267 | +257 | +261 | +288 | 1.14×10¹⁸ |
| 900 | 10²¹ | −0.009 | +165 | +157 | +146 | +150 | +187 | 3.43×10¹⁸ |

With four different tenths of the k-points left out of the fit, the mean S at 300 K and 10¹⁹ holes per cm³ is +492.0, +491.9, +492.0 and +491.9.

With electrons, BoltzTraP2's sums give the following, with S in μV/K:

| T (K) | Net doping per cm³ | Fermi level into the band (eV) | S xx | S yy | S zz | Mean S | Mean S in the second model | σ/τ (S/(m s)) |
| --- | --- | --- | --- | --- | --- | --- | --- | --- |
| 300 | 10¹⁷ | −0.167 | −762 | −777 | −761 | −773 | −708 | 1.93×10¹⁵ |
| 300 | 3×10¹⁷ | −0.139 | −667 | −683 | −667 | −678 | −613 | 5.78×10¹⁵ |
| 300 | 10¹⁸ | −0.108 | −564 | −579 | −563 | −574 | −509 | 1.92×10¹⁶ |
| 300 | 3×10¹⁸ | −0.079 | −469 | −485 | −469 | −480 | −415 | 5.77×10¹⁶ |
| 300 | 10¹⁹ | −0.047 | −366 | −382 | −366 | −377 | −313 | 1.92×10¹⁷ |
| 300 | 3×10¹⁹ | −0.016 | −274 | −290 | −274 | −286 | −223 | 5.70×10¹⁷ |
| 300 | 10²⁰ | +0.023 | −179 | −197 | −178 | −192 | −131 | 1.84×10¹⁸ |
| 300 | 3×10²⁰ | +0.072 | −102 | −127 | −100 | −120 | −61 | 5.08×10¹⁸ |
| 300 | 10²¹ | +0.148 | −29 | −75 | −26 | −65 | +2 | 1.32×10¹⁹ |
| 600 | 10¹⁷ | −0.402 | −849 | −879 | −845 | −870 | −800 | 1.43×10¹⁵ |
| 600 | 3×10¹⁷ | −0.345 | −754 | −784 | −750 | −776 | −705 | 4.30×10¹⁵ |
| 600 | 10¹⁸ | −0.283 | −650 | −680 | −647 | −672 | −601 | 1.43×10¹⁶ |
| 600 | 3×10¹⁸ | −0.226 | −556 | −586 | −552 | −577 | −507 | 4.30×10¹⁶ |
| 600 | 10¹⁹ | −0.163 | −452 | −482 | −448 | −474 | −403 | 1.43×10¹⁷ |
| 600 | 3×10¹⁹ | −0.105 | −358 | −388 | −354 | −380 | −310 | 4.25×10¹⁷ |
| 600 | 10²⁰ | −0.039 | −257 | −288 | −253 | −279 | −209 | 1.38×10¹⁸ |
| 600 | 3×10²⁰ | +0.028 | −170 | −200 | −164 | −192 | −122 | 3.84×10¹⁸ |
| 600 | 10²¹ | +0.118 | −87 | −111 | −78 | −105 | −37 | 1.02×10¹⁹ |
| 900 | 10¹⁷ | −0.667 | −916 | −921 | −899 | −917 | −855 | 1.01×10¹⁵ |
| 900 | 3×10¹⁷ | −0.582 | −821 | −827 | −805 | −823 | −760 | 3.03×10¹⁵ |
| 900 | 10¹⁸ | −0.489 | −718 | −723 | −701 | −719 | −656 | 1.01×10¹⁶ |
| 900 | 3×10¹⁸ | −0.403 | −623 | −628 | −606 | −624 | −562 | 3.03×10¹⁶ |
| 900 | 10¹⁹ | −0.310 | −519 | −525 | −503 | −521 | −458 | 1.01×10¹⁷ |
| 900 | 3×10¹⁹ | −0.224 | −425 | −430 | −409 | −426 | −364 | 3.00×10¹⁷ |
| 900 | 10²⁰ | −0.128 | −324 | −327 | −306 | −323 | −261 | 9.80×10¹⁷ |
| 900 | 3×10²⁰ | −0.036 | −235 | −234 | −215 | −231 | −169 | 2.77×10¹⁸ |
| 900 | 10²¹ | +0.077 | −152 | −133 | −123 | −133 | −74 | 7.67×10¹⁸ |

With four different tenths of the k-points left out of the fit, the mean S at 300 K and 10¹⁹ electrons per cm³ is −377.3, −377.6, −377.3 and −377.9.

### Limits

The error bar on a Seebeck coefficient from the bands alone is its largest change when a tenth of the k-points is left out of the fit. That covers the sampling alone, and not the functional or the model. Along (0.98, 0.00, 0.19) the electrons' mass is over 3, so their motion that way would be by hopping, and band transport's values along it aren't to be believed. Spin–orbit coupling is left out of S5, though heavy elements make up much of a band edge in the run that relaxed the cell, so that side's mass is uncertain. No power factor is given for holes. The holes' conductivity mass is over 3 electron masses, so they would go only about an atomic spacing between collisions, and band transport doesn't describe them. No power factor is given for electrons. It would need the static permittivity and the elastic constants of this cell from DFT. The holes are so heavy that they may hop, and the Seebeck coefficient of a band then doesn't apply. The bands are taken as rigid, and as they are at 0 K. Whether the crystal can be doped so far, or survives these temperatures, isn't decided here.
